# Growing a film: the amorphous limit and substrates: K2Na2Ca10Ag3HgCl28, polymorph F1

The nominal charges in K2Na2Ca10Ag3HgCl28 are K +1, Na +1, Ca +2, Ag +1, Hg +1 and Cl -1.

Five copies of S1, of 138 atoms each, were melted in the learned potential at 1600 K, which is superheated and no melting point, and held there for 8 ps. Each liquid was relaxed as it stood, and also cooled from 1200 to 320 K at 27.5 K/ps and then relaxed.

To melt it, the crystal was expanded and heated in steps. The slowest element's mean square displacement in each step, as the median of the five, and then in each held liquid over its second half:
```
1200 K  2.84 Å²
1600 K  7.89 Å²
in the liquids: 15.8 10.4 7.6 10.9 10.9 Å²
```

Energies in meV/atom at 0 K. Strongest Bragg peak (S1 has 0.67; above 0.5 not counted as a glass). Share of the nominal anions bonded to another one.
```
melt  quench   E - E(S1)  V/V(S1)  Bragg peak  paired anions
   1  at once      +32.3     1.00        0.15           0.00
   2  at once      +47.2     1.03        0.12           0.00
   3  at once      +42.7     1.02        0.15           0.00
   4  at once      +47.3     1.03        0.12           0.00
   5  at once      +46.1     1.00        0.15           0.00
   1  cooled       +19.3     1.00        0.13           0.00
   2  cooled       +25.8     1.00        0.14           0.00
   3  cooled       +27.7     1.01        0.14           0.00
   4  cooled       +29.3     1.02        0.22           0.00
   5  cooled       +18.9     1.01        0.12           0.00
at once: 5 glasses, lowest +32.3, mean +43.1, standard deviation 6.3
cooled: 5 glasses, lowest +18.9, mean +24.2, standard deviation 4.8
```

The samples are small and were cooled in picoseconds, so a real amorphous film would lie lower, and the limit is an upper bound. The standard deviation is between melts, and leaves out the error of the potential. Only lattices were compared, with nothing calculated of the interface or of reactions at it. Matches in large cells often arise by chance.

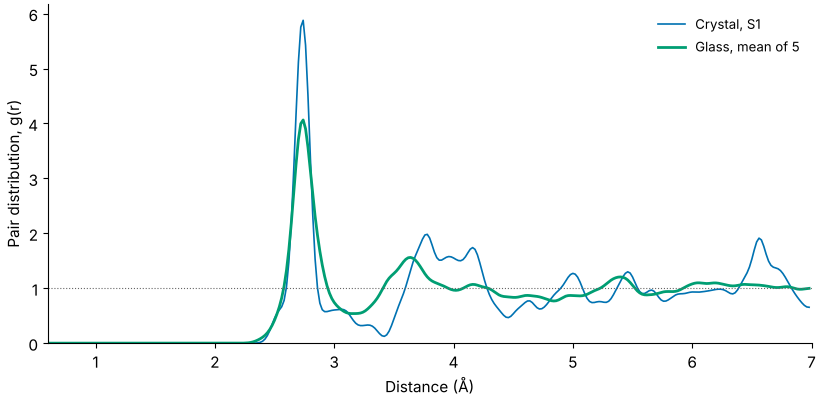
The pair distribution of all atoms in S1 and in the cooled glasses, broadened by 0.05 Å.

Each close polymorph's matches follow. Planes are indexed in the conventional cell on the first line, and a positive strain stretches the film.

```
F1: P1, a b c 6.741 7.927 11.907, angles 89.9 75.4 72.7, from DFT, at this ordering's positions with shared sites taken as one
substrate  face        film plane  cells, film:substrate  area (Å²)  film's strains (%)
Cu         (1 1 1)     (0 1 -1)                     1:16       87.8  +1.14 -2.97
LiF        (0 0 1)     (1 0 0)                      1:12       94.9  +0.41 +0.13
KTaO3      (0 0 1)     (1 0 0)                       1:6       95.1  +0.53 +0.25
GaAs       (0 0 1)     (1 0 0)                       1:6       95.7  +0.86 +0.58
Ge         (0 0 1)     (1 0 0)                       1:6       95.9  +0.94 +0.66
NaCl       (0 0 1)     (1 0 0)                       1:6       92.4  -0.90 -1.17
substrates that match: 8 of 29, the first 6 shown
```

```
F3-1: P1, a b c 6.525 7.545 24.554, angles 85.4 88.8 89.9, from DFT
substrate  face        film plane  cells, film:substrate  area (Å²)  film's strains (%)
CaF2       (1 1 1)     (0 0 1)                       1:4       50.7  +1.63 +1.41
Si         (1 1 1)     (0 0 1)                       1:4       51.2  +2.04 +1.82
GaP        (1 1 1)     (0 0 1)                       1:4       51.2  +2.12 +1.91
BaF2       (1 1 1)     (0 0 1)                       2:6       98.8  +0.26 +0.05
Cu         (1 1 1)     (0 0 1)                      2:18       98.8  +0.28 +0.07
MgF2       (1 1 0)     (0 0 1)                       2:5       98.4  +0.40 -0.42
substrates that match: 9 of 29, the first 6 shown
```

```
S68: P1, a b c 6.709 7.416 23.975, angles 90.2 90.4 90.1, from DFT
substrate  face        film plane  cells, film:substrate  area (Å²)  film's strains (%)
Cu         (1 1 1)     (0 0 1)                      2:18       98.8  +1.85 -2.50
BaF2       (1 1 1)     (0 0 1)                       2:6       98.8  +1.83 -2.52
substrates that match: 2 of 29
```

```
S56: P1, a b c 6.694 7.398 24.091, angles 89.7 89.5 89.9, from DFT
substrate  face        film plane  cells, film:substrate  area (Å²)  film's strains (%)
Cu         (1 1 1)     (0 0 1)                      2:18       98.8  +2.10 -2.29
BaF2       (1 1 1)     (0 0 1)                       2:6       98.8  +2.07 -2.31
MgF2       (1 1 0)     (0 0 1)                       2:5       98.4  +2.38 -2.93
substrates that match: 3 of 29
```

```
F2: P1, a b c 6.399 7.502 25.527, angles 95.6 91.2 90.1, from DFT, at this ordering's positions with shared sites taken as one
substrate  face        film plane  cells, film:substrate  area (Å²)  film's strains (%)
MgF2       (1 1 0)     (0 0 1)                       2:5       98.4  +1.57 +0.95
TiO2       (1 1 0)     (0 0 1)                       2:5       95.6  +1.29 -1.66
Pt         (1 1 1)     (0 0 1)                      2:14       93.6  -0.52 -2.04
BaF2       (1 1 1)     (0 0 1)                       2:6       98.8  +2.21 +0.65
Cu         (1 1 1)     (0 0 1)                      2:18       98.8  +2.24 +0.68
substrates that match: 5 of 29
```

```
S15: P1, a b c 6.595 7.454 24.598, angles 88.5 89.9 89.6, from DFT
substrate  face        film plane  cells, film:substrate  area (Å²)  film's strains (%)
CaF2       (1 1 1)     (0 0 1)                       1:4       50.7  +2.74 +0.47
BaF2       (1 1 1)     (0 0 1)                       2:6       98.8  +1.36 -0.89
Cu         (1 1 1)     (0 0 1)                      2:18       98.8  +1.38 -0.86
MgF2       (1 1 0)     (0 0 1)                       2:5       98.4  +1.66 -1.50
TiO2       (1 1 0)     (0 0 1)                       2:5       95.6  -0.90 -1.85
substrates that match: 5 of 29
```

```
F1-6: P1, a b c 8.767 11.931 12.231, angles 106.0 95.4 100.4, from DFT
substrate  face        film plane  cells, film:substrate  area (Å²)  film's strains (%)
SrTiO3     (0 0 1)     (0 1 0)                       1:7      106.3  +2.35 -2.72
CaF2       (0 0 1)     (0 0 1)                       1:7      102.5  +2.64 -2.91
substrates that match: 2 of 29
```

```
F2-10: P1, a b c 6.466 7.456 25.416, angles 83.8 88.5 89.8, from DFT
substrate  face        film plane  cells, film:substrate  area (Å²)  film's strains (%)
CaF2       (1 1 1)     (0 0 1)                       1:4       50.7  +2.76 +2.42
TiO2       (1 1 0)     (0 0 1)                       2:5       95.6  +0.25 -1.07
BaF2       (1 1 1)     (0 0 1)                       2:6       98.8  +1.38 +1.04
Cu         (1 1 1)     (0 0 1)                      2:18       98.8  +1.40 +1.07
MgF2       (1 1 0)     (0 0 1)                       2:5       98.4  +1.61 +0.48
Pt         (1 1 1)     (0 0 1)                      2:14       93.6  -1.33 -1.66
substrates that match: 6 of 29
```

```
F3: P1, a b c 6.781 7.359 24.241, angles 90.8 90.5 90.0, from DFT, at this ordering's positions with shared sites taken as one
substrate  face        film plane  cells, film:substrate  area (Å²)  film's strains (%)
Pt         (1 1 1)     (0 0 1)                      2:15      100.2  +2.42 -1.93
substrates that match: 1 of 29
```

```
S91: P1, a b c 6.666 7.555 23.994, angles 96.8 90.2 90.1, from DFT
substrate  face        film plane  cells, film:substrate  area (Å²)  film's strains (%)
CaF2       (1 1 1)     (0 0 1)                       1:4       50.7  +1.33 -0.55
Si         (1 1 1)     (0 0 1)                       1:4       51.2  +1.73 -0.15
GaP        (1 1 1)     (0 0 1)                       1:4       51.2  +1.82 -0.06
Au         (1 1 1)     (0 0 1)                      2:14      102.1  +1.61 -0.27
Cu         (1 1 1)     (0 0 1)                      2:18       98.8  -0.01 -1.86
BaF2       (1 1 1)     (0 0 1)                       2:6       98.8  -0.04 -1.89
substrates that match: 8 of 29, the first 6 shown
```

Those substrates' conventional cells, in Å, as relaxed in r²SCAN+rVV10:
```
Cu       Fm-3m     3.561 3.561 3.561
LiF      Fm-3m     3.977 3.977 3.977
KTaO3    Pm-3m     3.982 3.982 3.982
GaAs     F-43m     5.649 5.649 5.649
Ge       Fd-3m     5.654 5.654 5.654
NaCl     Fm-3m     5.551 5.551 5.551
CaF2     Fm-3m     5.413 5.413 5.413
Si       Fd-3m     5.434 5.434 5.434
GaP      F-43m     5.439 5.439 5.439
BaF2     Fm-3m     6.166 6.166 6.166
MgF2     P4_2/mnm  4.595 4.595 3.030
TiO2     P4_2/mnm  4.583 4.583 2.951
Pt       Fm-3m     3.929 3.929 3.929
SrTiO3   Pm-3m     3.897 3.897 3.897
Au       Fm-3m     4.103 4.103 4.103
```
